# Fermi surface and conduction: In2Ni3Si3, polymorph S1

The bands are VASP's, in r²SCAN, with a Hubbard U where the polymorph has one.

The nominal charges in In2Ni3Si3 are In +3, Ni +2 and Si -4.

## Fermi surface and conduction of In2Ni3Si3 (S1)

The values are those of state S1, which stands for the polymorph.

The cell, in Å, is the one relaxed in r²SCAN+rVV10, with 32 atoms. Tensors are in its Cartesian frame.

```
    3.7535     0.0001    -0.0182
    0.0249     4.7554     0.0248
    0.8805     1.1013    26.9933
```

The density was found in r²SCAN without spin polarisation or U, in VASP, with plane waves to 500 eV on an 8×7×2 mesh. The levels were then calculated on an 18×14×4 mesh, at 508 distinct points, and BoltzTraP2's Fourier series carried them to a 135×105×21 one. All that took 22638 s on 16 CPUs (AMD EPYC). These are the levels of the 8 bands that come nearest to the Fermi level, in eV from VASP's value of it, at the 120 points where one is nearest.

| k | Band 177 | Band 178 | Band 179 | Band 181 | Band 185 | Band 186 | Band 187 | Band 189 |
| --- | --- | --- | --- | --- | --- | --- | --- | --- |
| (0.444, 0.5, 0.5) | −1.646 | −1.590 | −1.505 | −1.358 | −0.999 | −0.824 | −0.597 | 0.000 |
| (0.333, 0.286, 0) | −1.386 | −1.221 | −1.149 | −0.986 | −0.457 | −0.349 | 0.001 | 0.478 |
| (−0.056, 0.429, 0) | 0.001 | 0.132 | 0.542 | 0.676 | 1.339 | 1.526 | 1.565 | 1.814 |
| (0.222, 0.5, 0) | −0.654 | −0.589 | −0.554 | −0.412 | −0.001 | 0.101 | 0.265 | 0.659 |
| (−0.222, −0.214, 0.25) | −0.933 | −0.880 | −0.735 | −0.615 | −0.051 | −0.001 | 0.532 | 0.759 |
| (−0.444, 0.143, 0.5) | −1.555 | −1.500 | −1.420 | −1.257 | −0.324 | 0.001 | 0.188 | 0.548 |
| (0.111, 0.429, 0.5) | −0.338 | 0.001 | 0.094 | 0.409 | 0.978 | 1.118 | 1.372 | 1.624 |
| (0.111, 0.214, 0) | −0.642 | −0.230 | −0.156 | −0.002 | 0.708 | 0.902 | 0.952 | 1.248 |
| (0.222, 0.429, 0) | −0.706 | −0.691 | −0.558 | −0.413 | 0.002 | 0.212 | 0.355 | 0.742 |
| (0.444, 0.429, 0) | −1.622 | −1.566 | −1.526 | −1.385 | −0.911 | −0.771 | −0.635 | −0.189 |
| (0.222, −0.214, 0.25) | −0.938 | −0.894 | −0.801 | −0.602 | −0.069 | 0.002 | 0.261 | 0.964 |
| (−0.111, 0.286, 0.5) | −0.447 | −0.117 | −0.002 | 0.314 | 0.715 | 0.916 | 1.015 | 1.284 |
| (0.056, 0.429, 0.5) | 0.002 | 0.166 | 0.388 | 0.743 | 1.329 | 1.561 | 1.653 | 1.848 |
| (−0.111, 0.429, 0.5) | −0.328 | 0.002 | 0.100 | 0.439 | 0.931 | 1.073 | 1.375 | 1.625 |
| (−0.222, 0.429, 0) | −0.706 | −0.684 | −0.629 | −0.420 | 0.003 | 0.152 | 0.358 | 0.777 |
| (0.389, 0.286, 0.25) | −1.528 | −1.386 | −1.342 | −1.196 | −0.517 | −0.496 | −0.378 | 0.154 |
| (0.389, −0.357, 0.25) | −1.493 | −1.425 | −1.380 | −1.263 | −0.801 | −0.620 | −0.379 | 0.003 |
| (0.056, 0.357, 0.5) | −0.167 | 0.003 | 0.493 | 0.778 | 1.226 | 1.246 | 1.479 | 1.557 |
| (−0.389, 0.214, 0.5) | −1.567 | −1.369 | −1.334 | −1.206 | −0.472 | −0.381 | −0.004 | 0.588 |
| (−0.389, 0.429, 0.5) | −1.510 | −1.488 | −1.434 | −1.277 | −0.921 | −0.595 | −0.493 | −0.004 |
| (−0.111, 0.071, 0) | −0.929 | −0.794 | −0.576 | −0.492 | 0.545 | 0.806 | 0.864 | 1.182 |
| (−0.111, 0.214, 0.25) | −0.644 | −0.326 | −0.179 | −0.093 | 0.669 | 0.933 | 0.949 | 1.164 |
| (0.111, 0.429, 0.25) | −0.344 | −0.005 | 0.090 | 0.397 | 0.980 | 1.117 | 1.233 | 1.557 |
| (−0.444, −0.286, 0.25) | −1.599 | −1.547 | −1.491 | −1.393 | −0.641 | −0.444 | −0.393 | 0.005 |
| (−0.111, −0.071, 0.25) | −0.949 | −0.794 | −0.561 | −0.522 | 0.674 | 0.747 | 0.798 | 1.252 |
| (0.278, 0, 0.5) | −1.340 | −1.154 | −1.002 | −0.867 | −0.173 | 0.005 | 0.225 | 1.030 |
| (−0.111, 0.429, 0.25) | −0.347 | 0.006 | 0.105 | 0.425 | 1.009 | 1.099 | 1.266 | 1.482 |
| (0.056, 0.143, 0.5) | −0.727 | −0.565 | −0.516 | −0.006 | 0.701 | 0.884 | 0.980 | 1.280 |
| (0.389, 0, 0) | −1.528 | −1.466 | −1.246 | −0.982 | −0.040 | 0.007 | 0.215 | 0.716 |
| (0.444, 0.143, 0) | −1.542 | −1.496 | −1.463 | −1.247 | −0.279 | −0.007 | 0.096 | 0.496 |
| (−0.167, 0.357, 0.25) | −0.507 | −0.417 | −0.251 | 0.007 | 0.503 | 0.707 | 0.772 | 0.951 |
| (0.056, 0.5, 0.25) | 0.057 | 0.134 | 0.424 | 0.641 | 1.267 | 1.665 | 1.813 | 1.904 |
| (−0.222, −0.429, 0.25) | −0.694 | −0.655 | −0.547 | −0.430 | −0.007 | 0.210 | 0.256 | 0.720 |
| (−0.278, 0.143, 0.5) | −1.274 | −1.232 | −1.065 | −0.919 | −0.358 | −0.221 | −0.007 | 1.010 |
| (−0.167, −0.357, 0.25) | −0.433 | −0.335 | −0.266 | −0.008 | 0.474 | 0.698 | 0.841 | 1.000 |
| (0, 0, 0) | −0.820 | −0.656 | −0.613 | −0.364 | 0.603 | 0.796 | 0.823 | 1.144 |
| (0, 0.5, 0) | 0.271 | 0.283 | 0.658 | 0.912 | 1.291 | 1.344 | 1.507 | 1.782 |
| (0, 0.5, 0.25) | 0.272 | 0.283 | 0.420 | 0.973 | 1.291 | 1.395 | 1.521 | 1.825 |
| (−0.056, 0.5, 0.25) | 0.054 | 0.131 | 0.422 | 0.638 | 1.293 | 1.666 | 1.807 | 1.912 |
| (0, 0.5, 0.5) | 0.270 | 0.283 | 0.424 | 0.911 | 1.291 | 1.432 | 1.530 | 1.953 |
| (0.056, 0.429, 0) | 0.010 | 0.118 | 0.527 | 0.657 | 1.346 | 1.534 | 1.607 | 1.849 |
| (0.167, 0.214, 0.25) | −0.777 | −0.583 | −0.510 | −0.270 | 0.443 | 0.465 | 0.688 | 1.043 |
| (0.444, 0.286, 0.5) | −1.601 | −1.556 | −1.494 | −1.383 | −0.598 | −0.488 | −0.365 | −0.010 |
| (−0.056, 0.286, 0.5) | −0.407 | −0.010 | 0.252 | 0.541 | 0.999 | 1.115 | 1.276 | 1.578 |
| (−0.056, 0.357, 0.5) | −0.195 | 0.010 | 0.493 | 0.800 | 1.214 | 1.236 | 1.462 | 1.581 |
| (0.222, 0.5, 0.25) | −0.654 | −0.606 | −0.578 | −0.409 | 0.011 | 0.177 | 0.260 | 0.649 |
| (−0.444, 0.143, 0.25) | −1.536 | −1.513 | −1.433 | −1.254 | −0.360 | 0.012 | 0.210 | 0.541 |
| (−0.333, 0.429, 0.25) | −1.352 | −1.263 | −1.227 | −1.094 | −0.614 | −0.292 | −0.198 | 0.012 |
| (0.5, 0.214, 0.5) | −1.612 | −1.564 | −1.449 | −1.387 | −0.562 | −0.348 | −0.100 | 0.323 |
| (−0.222, 0.214, 0.5) | −0.925 | −0.880 | −0.841 | −0.613 | −0.055 | −0.012 | 0.185 | 0.958 |
| (0.389, 0.286, 0.5) | −1.511 | −1.376 | −1.359 | −1.202 | −0.506 | −0.491 | −0.401 | 0.211 |
| (0.167, 0.357, 0.5) | −0.459 | −0.418 | −0.264 | 0.012 | 0.507 | 0.676 | 0.719 | 1.164 |
| (0.444, −0.286, 0.25) | −1.595 | −1.527 | −1.490 | −1.397 | −0.687 | −0.530 | −0.380 | 0.013 |
| (−0.389, 0.071, 0.5) | −1.500 | −1.397 | −1.294 | −1.038 | −0.191 | 0.013 | 0.374 | 0.748 |
| (−0.222, 0.143, 0.5) | −1.103 | −0.964 | −0.950 | −0.713 | 0.013 | 0.103 | 0.224 | 1.174 |
| (0.111, 0.071, 0.25) | −0.912 | −0.722 | −0.586 | −0.527 | 0.652 | 0.809 | 0.923 | 1.167 |
| (−0.111, −0.143, 0.25) | −0.855 | −0.514 | −0.475 | −0.234 | 0.566 | 0.827 | 0.944 | 1.421 |
| (0.167, 0.214, 0.5) | −0.705 | −0.652 | −0.564 | −0.286 | 0.394 | 0.451 | 0.719 | 1.150 |
| (0.389, 0.357, 0.5) | −1.531 | −1.432 | −1.388 | −1.254 | −0.791 | −0.592 | −0.376 | −0.014 |
| (0.333, 0.429, 0.5) | −1.381 | −1.241 | −1.220 | −1.124 | −0.516 | −0.412 | −0.262 | 0.165 |
| (0.278, 0, 0) | −1.378 | −1.113 | −1.011 | −0.855 | −0.156 | 0.015 | 0.235 | 0.999 |
| (0.111, −0.214, 0.25) | −0.671 | −0.336 | −0.184 | −0.101 | 0.645 | 0.882 | 0.958 | 1.265 |
| (0.389, −0.214, 0.25) | −1.573 | −1.379 | −1.340 | −1.190 | −0.532 | −0.365 | 0.015 | 0.586 |
| (0.222, −0.143, 0.25) | −1.050 | −1.012 | −0.976 | −0.731 | 0.015 | 0.130 | 0.234 | 1.144 |
| (−0.389, 0.357, 0.5) | −1.524 | −1.441 | −1.387 | −1.284 | −0.817 | −0.610 | −0.372 | −0.015 |
| (0.222, 0.429, 0.5) | −0.676 | −0.658 | −0.551 | −0.445 | 0.064 | 0.147 | 0.257 | 0.766 |
| (−0.444, 0.429, 0.5) | −1.634 | −1.572 | −1.560 | −1.364 | −0.934 | −0.803 | −0.656 | −0.103 |
| (0, 0.214, 0) | −0.490 | −0.218 | −0.176 | 0.293 | 0.959 | 0.981 | 1.108 | 1.458 |
| (0.5, 0.286, 0.25) | −1.610 | −1.604 | −1.532 | −1.414 | −0.595 | −0.562 | −0.267 | 0.016 |
| (0.167, 0.357, 0.25) | −0.522 | −0.395 | −0.269 | 0.016 | 0.534 | 0.614 | 0.761 | 1.175 |
| (0.222, 0.214, 0.5) | −0.922 | −0.864 | −0.776 | −0.627 | −0.035 | −0.016 | 0.523 | 0.841 |
| (−0.056, 0.429, 0.5) | −0.016 | 0.159 | 0.393 | 0.745 | 1.326 | 1.544 | 1.644 | 1.844 |
| (0.222, 0.5, 0.5) | −0.687 | −0.607 | −0.589 | −0.406 | 0.016 | 0.099 | 0.403 | 0.720 |
| (−0.167, 0.357, 0) | −0.437 | −0.366 | −0.321 | 0.017 | 0.543 | 0.658 | 0.775 | 0.964 |
| (0.333, 0.5, 0) | −1.380 | −1.315 | −1.213 | −1.147 | −0.512 | −0.399 | −0.296 | −0.017 |
| (0.444, 0.429, 0.25) | −1.642 | −1.571 | −1.535 | −1.381 | −0.916 | −0.824 | −0.599 | −0.220 |
| (−0.056, −0.429, 0.25) | −0.017 | 0.127 | 0.346 | 0.661 | 1.276 | 1.557 | 1.653 | 1.744 |
| (−0.333, −0.286, 0.25) | −1.357 | −1.196 | −1.178 | −1.037 | −0.457 | −0.329 | −0.017 | 0.428 |
| (−0.444, 0.286, 0.5) | −1.599 | −1.529 | −1.486 | −1.396 | −0.678 | −0.479 | −0.403 | −0.017 |
| (0.167, 0.357, 0) | −0.415 | −0.370 | −0.269 | 0.018 | 0.558 | 0.725 | 0.813 | 0.926 |
| (0.389, 0.5, 0.5) | −1.530 | −1.473 | −1.445 | −1.309 | −0.786 | −0.643 | −0.388 | −0.018 |
| (0.444, 0.214, 0) | −1.611 | −1.510 | −1.482 | −1.336 | −0.577 | −0.222 | −0.181 | 0.342 |
| (−0.444, −0.429, 0.25) | −1.630 | −1.549 | −1.501 | −1.408 | −0.888 | −0.766 | −0.711 | −0.118 |
| (0.056, 0.5, 0.5) | 0.059 | 0.235 | 0.356 | 0.715 | 1.472 | 1.708 | 1.814 | 1.897 |
| (−0.333, 0.357, 0.25) | −1.290 | −1.212 | −1.164 | −1.040 | −0.497 | −0.428 | −0.101 | 0.209 |
| (0.333, 0.429, 0.25) | −1.357 | −1.272 | −1.223 | −1.103 | −0.491 | −0.424 | −0.272 | 0.076 |
| (0.389, 0.429, 0.25) | −1.517 | −1.473 | −1.426 | −1.249 | −0.758 | −0.678 | −0.392 | 0.021 |
| (−0.278, 0.5, 0.25) | −1.097 | −1.072 | −0.940 | −0.832 | −0.257 | −0.198 | −0.021 | 0.281 |
| (0.278, −0.357, 0.25) | −1.183 | −1.017 | −0.932 | −0.770 | −0.221 | −0.021 | 0.042 | 0.516 |
| (−0.222, 0.143, 0) | −1.036 | −1.030 | −0.953 | −0.700 | −0.022 | 0.174 | 0.218 | 1.213 |
| (−0.111, 0.214, 0) | −0.650 | −0.237 | −0.164 | −0.135 | 0.693 | 0.896 | 0.940 | 1.254 |
| (−0.278, 0.357, 0) | −1.121 | −1.008 | −0.981 | −0.765 | −0.243 | −0.022 | 0.121 | 0.423 |
| (0.222, 0.214, 0.25) | −0.928 | −0.859 | −0.816 | −0.563 | −0.029 | 0.022 | 0.531 | 0.896 |
| (0.278, −0.143, 0.25) | −1.267 | −1.239 | −1.068 | −0.894 | −0.302 | −0.188 | −0.022 | 0.984 |
| (0.389, 0.429, 0) | −1.508 | −1.441 | −1.430 | −1.285 | −0.701 | −0.669 | −0.411 | 0.023 |
| (−0.389, 0, 0.25) | −1.522 | −1.452 | −1.258 | −0.979 | −0.060 | 0.023 | 0.221 | 0.725 |
| (0.056, 0.429, 0.25) | 0.066 | 0.282 | 0.395 | 0.727 | 1.246 | 1.547 | 1.632 | 1.839 |
| (−0.389, −0.286, 0.25) | −1.514 | −1.395 | −1.366 | −1.199 | −0.575 | −0.473 | −0.331 | 0.155 |
| (−0.111, −0.214, 0.25) | −0.684 | −0.341 | −0.174 | −0.023 | 0.748 | 0.858 | 0.935 | 1.260 |
| (−0.278, 0.429, 0) | −1.103 | −1.075 | −0.963 | −0.778 | −0.320 | −0.181 | −0.024 | 0.345 |
| (0.389, 0.071, 0.25) | −1.503 | −1.430 | −1.273 | −1.053 | −0.182 | 0.024 | 0.294 | 0.694 |
| (−0.222, 0.143, 0.25) | −1.105 | −0.994 | −0.906 | −0.695 | −0.024 | 0.145 | 0.208 | 1.280 |
| (0.111, 0.214, 0.25) | −0.647 | −0.302 | −0.177 | −0.024 | 0.705 | 0.906 | 0.952 | 1.294 |
| (−0.389, −0.429, 0.25) | −1.521 | −1.438 | −1.424 | −1.309 | −0.731 | −0.623 | −0.480 | 0.024 |
| (0.5, −0.286, 0.25) | −1.610 | −1.588 | −1.517 | −1.444 | −0.618 | −0.569 | −0.278 | 0.024 |
| (−0.167, −0.214, 0.25) | −0.790 | −0.566 | −0.516 | −0.278 | 0.394 | 0.481 | 0.765 | 1.058 |
| (−0.056, −0.143, 0.25) | −0.758 | −0.526 | −0.478 | −0.024 | 0.628 | 0.880 | 1.030 | 1.460 |
| (0.333, 0.071, 0) | −1.461 | −1.283 | −1.131 | −0.829 | −0.172 | −0.030 | 0.025 | 0.853 |
| (−0.444, 0.357, 0) | −1.607 | −1.564 | −1.540 | −1.400 | −0.856 | −0.560 | −0.418 | −0.135 |
| (0.5, −0.214, 0.25) | −1.605 | −1.561 | −1.441 | −1.402 | −0.578 | −0.385 | −0.025 | 0.221 |
| (0, 0.143, 0.5) | −0.675 | −0.568 | −0.527 | −0.025 | 0.746 | 0.829 | 0.981 | 1.331 |
| (−0.333, 0.071, 0) | −1.473 | −1.286 | −1.180 | −0.878 | −0.424 | 0.026 | 0.153 | 0.870 |
| (−0.167, 0.214, 0.25) | −0.749 | −0.666 | −0.541 | −0.291 | 0.321 | 0.479 | 0.599 | 1.102 |
| (−0.111, 0.5, 0.25) | −0.365 | −0.026 | 0.084 | 0.277 | 1.113 | 1.223 | 1.321 | 1.614 |
| (0.056, 0, 0) | −0.870 | −0.654 | −0.605 | −0.397 | 0.642 | 0.836 | 0.938 | 1.131 |
| (0.222, 0.214, 0) | −0.968 | −0.856 | −0.801 | −0.551 | −0.041 | 0.027 | 0.572 | 0.774 |
| (−0.222, 0.214, 0.25) | −0.993 | −0.843 | −0.786 | −0.623 | −0.041 | 0.027 | 0.134 | 0.891 |
| (0.389, 0.071, 0.5) | −1.525 | −1.402 | −1.291 | −1.054 | −0.152 | −0.027 | 0.321 | 0.708 |
| (−0.222, 0.214, 0) | −0.997 | −0.850 | −0.767 | −0.620 | −0.063 | 0.028 | 0.228 | 0.937 |
| (−0.444, 0.429, 0) | −1.599 | −1.569 | −1.538 | −1.359 | −0.960 | −0.799 | −0.678 | −0.179 |

For the density VASP printed:

```
       N       E                     dE             d eps       ncg     rms          rms(c)
DAV:   1    -0.503338039562E+03   -0.50334E+03   -0.80272E+01 50576   0.215E+02    0.279E+01
DAV:   2    -0.177154886862E+04   -0.12682E+04   -0.79585E+02 42928   0.148E+03    0.169E+02
DAV:   3    -0.672628346054E+03    0.10989E+04   -0.13041E+03 46284   0.538E+02    0.124E+02
DAV:   4    -0.479467194738E+03    0.19316E+03   -0.26486E+02 48336   0.257E+02    0.368E+01
DAV:   5    -0.440070808195E+03    0.39396E+02   -0.11228E+02 50176   0.179E+02    0.160E+01
DAV:   6    -0.448082047143E+03   -0.80112E+01   -0.77321E+01 46852   0.122E+02    0.806E+00
DAV:   7    -0.449325319618E+03   -0.12433E+01   -0.23189E+01 45558   0.800E+01    0.762E+00
DAV:   8    -0.449549529779E+03   -0.22421E+00   -0.73833E+00 47056   0.623E+01    0.567E+00
DAV:   9    -0.449318462093E+03    0.23107E+00   -0.34176E+00 47872   0.390E+01    0.191E+00
DAV:  10    -0.449432192012E+03   -0.11373E+00   -0.14780E+00 49712   0.150E+01    0.153E+00
DAV:  11    -0.449462211296E+03   -0.30019E-01   -0.38330E-01 47976   0.101E+01    0.122E+00
DAV:  12    -0.449475205045E+03   -0.12994E-01   -0.13036E-01 47992   0.645E+00    0.111E+00
DAV:  13    -0.449478651769E+03   -0.34467E-02   -0.57842E-02 50080   0.824E+00    0.828E-01
DAV:  14    -0.449475731659E+03    0.29201E-02   -0.36415E-02 43168   0.732E+00    0.679E-01
DAV:  15    -0.449472490138E+03    0.32415E-02   -0.14524E-02 44352   0.413E+00    0.257E-01
DAV:  16    -0.449472781601E+03   -0.29146E-03   -0.75796E-03 44232   0.115E+00    0.174E-01
DAV:  17    -0.449473012788E+03   -0.23119E-03   -0.13714E-03 35464   0.623E-01    0.172E-01
DAV:  18    -0.449472734504E+03    0.27828E-03   -0.16353E-04 19200   0.746E-01    0.109E-01
DAV:  19    -0.449472576445E+03    0.15806E-03   -0.22562E-04 19352   0.536E-01    0.624E-02
DAV:  20    -0.449472677841E+03   -0.10140E-03   -0.65868E-04 27472   0.423E-01    0.542E-02
DAV:  21    -0.449472686262E+03   -0.84213E-05   -0.12840E-04 18600   0.187E-01    0.519E-02
DAV:  22    -0.449472692559E+03   -0.62973E-05   -0.78270E-05 18208   0.174E-01    0.503E-02
DAV:  23    -0.449472683886E+03    0.86736E-05   -0.48625E-05 17832   0.147E-01    0.398E-02
DAV:  24    -0.449472670928E+03    0.12957E-04   -0.65600E-05 17600   0.151E-01    0.226E-02
DAV:  25    -0.449472671618E+03   -0.68950E-06   -0.50223E-05 17384   0.109E-01
   1 F= -.44947267E+03 E0= -.44944725E+03  d E =-.508445E-01
```

### The Fermi surface

Counting the electrons on the fine mesh at 300 K puts the Fermi level +9 meV from VASP's. The sheets are:

| Band | Share of the zone filled | States per eV and cell | Speed (10⁶ m/s) | Width (eV) |
| --- | --- | --- | --- | --- |
| 176 | 0.985 | 0.266 | 0.44 | 1.93 |
| 177 | 0.972 | 0.231 | 0.59 | 1.93 |
| 178 | 0.909 | 0.683 | 0.48 | 1.96 |
| 179 | 0.874 | 0.416 | 0.70 | 2.27 |
| 180 | 0.852 | 0.479 | 0.67 | 2.51 |
| 181 | 0.807 | 0.442 | 0.79 | 2.48 |
| 182 | 0.732 | 0.597 | 0.71 | 2.59 |
| 183 | 0.703 | 0.550 | 0.75 | 2.51 |
| 184 | 0.659 | 0.594 | 0.70 | 2.51 |
| 185 | 0.510 | 0.772 | 0.67 | 2.47 |
| 186 | 0.430 | 1.28 | 0.52 | 2.60 |
| 187 | 0.273 | 0.880 | 0.58 | 2.58 |
| 188 | 0.170 | 0.718 | 0.51 | 2.61 |
| 189 | 0.098 | 0.827 | 0.38 | 2.17 |
| 190 | 0.026 | 0.591 | 0.34 | 2.29 |

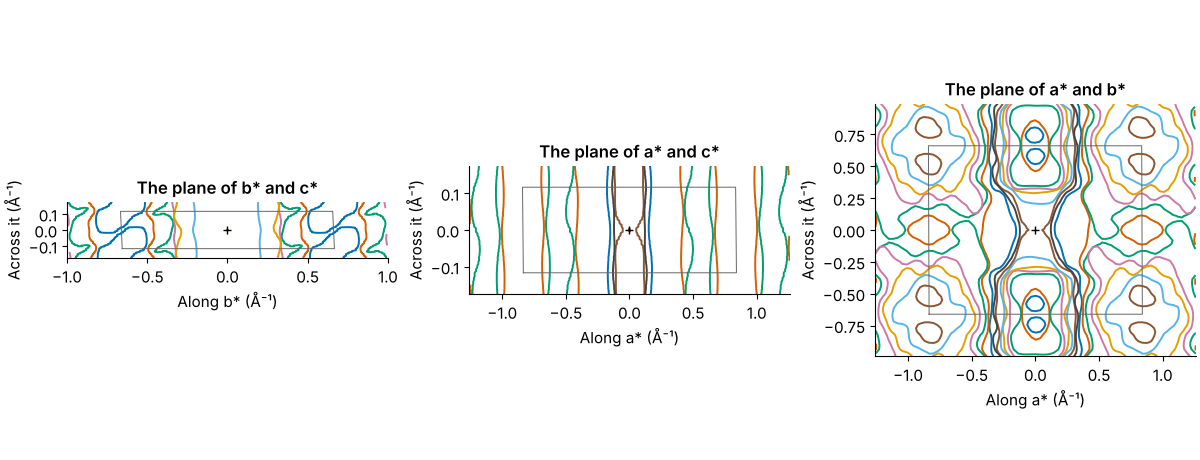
The Fermi surface of In2Ni3Si3 (S1), cut by three planes through Γ, which the cross marks. The grey outline is one cell of the reciprocal lattice, whose a*, b* and c* lie along the Cartesian directions (1.00, −0.01, −0.03), (0.00, 1.00, −0.04) and (0.00, −0.01, 1.00). A long, thin plane is stretched, so its two axes have different scales. Colours tell neighbouring bands apart, and repeat.

### Conduction

With one time τ between collisions, σ/τ = e² ∑ vv (−∂f/∂E) over a unit volume. At 300 K, in 10¹⁹ S/(m s), it is:

```
   70.276     1.269    -0.293
    1.269    31.164    -0.160
   -0.293    -0.160     6.568
```

Each principal value gives a plasma energy ħ√(σ/τε₀). With one free path λ instead, σ/λ is the same sum with each term over its speed. In 10¹⁴ S/m² it is:

```
   10.758     0.249    -0.043
    0.249     5.204    -0.036
   -0.043    -0.036     1.361
```

15 bands cross the Fermi level, with 0.29 states per eV and atom and a root mean square speed of 0.59×10⁶ m/s. The unscreened plasma energies along the principal axes are 1.8, 3.9 and 5.9 eV. The product of the resistivity and the free path is 17×10⁻¹⁶ Ω m², the inverse of the mean σ/λ, which is for grains side by side.

| T (K) | Fermi level (meV) | States per eV and atom | σ/τ (S/(m s)) | σ/τ on the coarser mesh | S (μV/K) | S on the coarser mesh |
| --- | --- | --- | --- | --- | --- | --- |
| 300 | +9 | 0.292 | 3.60×10²⁰ | 2.86×10²⁰ | −2.7 | −1.5 |
| 600 | +10 | 0.297 | 3.56×10²⁰ | 2.84×10²⁰ | −4.7 | −2.9 |
| 900 | +12 | 0.299 | 3.51×10²⁰ | 2.81×10²⁰ | −6.1 | −3.7 |

### Limits

Two bands touch within 0.1 eV of the Fermi level. The Fourier series rounds that crossing, which tends to make the density of states too high and the speeds too low. A mesh twice as coarse, on the same density, changes the mean σ/τ by 21%, and a Fourier series smooths the places where bands cross. Spin–orbit coupling is left out. The time between collisions wasn't calculated, since that needs the coupling to phonons, so no resistivity is predicted. One time for all carriers often gives a metal's Seebeck coefficient the wrong sign.
